# Adsorption of small molecules: Np5Ge4F28, polymorph S4

The nominal charges in Np5Ge4F28 are Np +4, Ge +2 and F -1.

## Set-up

The slabs are cut from F3-1, the ordering of polymorph S4 that stands for the most weight at 300 K, 89%. Its indices are those of the surface energies.

The adsorption energy is E = E_both − E_slab − E_molecule, which is negative where the molecule binds. It bears on how the crystal takes to air, and on its use as a sensor or a catalyst.

The face is (−1 0 0), on its best cut. It is the upper side of the (100) slab, whose other side differs and isn't searched. It is in a slab of 74 atoms whose surface cell is 8.41 by 8.60 Å at 103.4°, with one molecule in it. The sites are searched in PET-MAD, an open machine-learned potential trained on r²SCAN, with the D3 dispersion correction added. In each try the molecule is turned at random, lowered at a random place until it touches, and relaxed together with 7 of the slab's atoms. Those over 4 Å under the top are held. So are the magnetic atoms and their nearest neighbours, out to 1.15 times each one's shortest distance, where PET-OMat had relaxed them, since PET-MAD has no spin. Any binding to them is therefore unsure, in either direction. Water is also started split, as OH and H. A molecule counts as split if its own bonds have changed. After each try the molecule is taken away and the face relaxed again. If that lies over 0.05 eV under the clean face, the molecule has also set off a change of the face, and E_slab is the changed face's energy. A try doesn't count if it gains over 6 eV, if it only swaps an H with the slab, or if the molecule or a piece of it ends over 4.5 Å from the slab.

## The search

PET-MAD returned −490.2590 eV for the clean slab, and the following for the molecules alone.

| Molecule | Energy (eV) | Bonds (Å) |
| --- | --- | --- |
| H₂O | −15.3019 | O–H 0.96, O–H 0.96 |
| CO₂ | −24.7570 | C–O 1.16, C–O 1.16 |
| CO | −16.0395 | O–C 1.13 |
| NH₃ | −20.7768 | N–H 1.01, N–H 1.01, N–H 1.01 |

### H₂O

The contacts are the shortest distance from each of the molecule's elements to the slab, and name the molecule's atom first. The height is its mean above the face's outermost atom.

| Started | Ended | Energy (eV) | E_slab (eV) | Adsorption energy (eV) | Its bonds (Å) | Closest contacts (Å) | Height (Å) | Face's largest move (Å) | Counts |
| --- | --- | --- | --- | --- | --- | --- | --- | --- | --- |
| split | whole | −506.1456 | −490.2590 | −0.585 | O–H 0.97, O–H 0.98 | H–F 1.66, O–Ge 2.14 | −0.02 | 0.44 | yes |
| split | whole | −506.1456 | −490.2590 | −0.585 | O–H 0.97, O–H 0.98 | H–F 1.68, O–Ge 2.15 | −0.01 | 0.41 | yes |
| whole | whole | −506.1452 | −490.2590 | −0.584 | O–H 0.96, O–H 0.98 | H–F 1.67, O–Ge 2.15 | −0.03 | 0.41 | yes |
| whole | whole | −506.1440 | −490.2590 | −0.583 | O–H 0.96, O–H 0.98 | H–F 1.69, O–Ge 2.16 | 0.01 | 0.48 | yes |
| split | whole | −506.1212 | −490.2590 | −0.560 | O–H 0.96, O–H 1.03 | H–F 1.43, O–Ge 2.03 | 0.43 | 1.30 | yes |
| split | whole | −506.1210 | −490.2590 | −0.560 | O–H 0.96, O–H 1.03 | H–F 1.42, O–Ge 2.03 | 0.40 | 1.31 | yes |
| whole | whole | −506.0753 | −490.2590 | −0.514 | O–H 0.97, O–H 0.97 | H–F 1.82, O–Ge 2.32 | 0.08 | 0.54 | yes |
| whole | whole | −506.0543 | −490.2590 | −0.493 | O–H 0.96, O–H 0.97 | H–F 1.76, O–Ge 2.54 | 1.12 | 0.16 | yes |
| whole | whole | −506.0511 | −490.2590 | −0.490 | O–H 0.96, O–H 0.97 | H–F 1.74, O–Ge 2.52 | 1.14 | 0.22 | yes |
| whole | whole | −506.0307 | −490.2590 | −0.470 | O–H 0.96, O–H 0.97 | H–F 1.76, O–Ge 2.52 | 1.33 | 0.21 | yes |
| whole | whole | −506.0234 | −490.2590 | −0.462 | O–H 0.96, O–H 0.97 | H–F 1.72, O–F 2.66 | 0.80 | 0.09 | yes |
| whole | whole | −506.0073 | −490.2590 | −0.446 | O–H 0.96, O–H 0.97 | H–F 1.81, O–F 2.73 | 0.82 | 0.31 | yes |
| whole | whole | −505.9913 | −490.2590 | −0.430 | O–H 0.96, O–H 0.97 | H–F 1.87, O–F 2.73 | 1.21 | 0.22 | yes |
| whole | whole | −505.9448 | −490.2590 | −0.384 | O–H 0.96, O–H 0.97 | H–F 1.81, O–F 2.77 | 1.43 | 0.11 | yes |
| whole | whole | −505.9141 | −490.2590 | −0.353 | O–H 0.96, O–H 0.97 | H–F 1.87, O–F 2.84 | 0.84 | 0.06 | yes |
| split | split | −505.7838 | −490.2590 | −0.223 | O–H 0.97 | H–Ge 1.49, O–Ge 1.73 | 0.14 | 1.14 | yes |
| whole | whole | −505.7778 | −490.2590 | −0.217 | O–H 0.96, O–H 0.97 | H–F 1.88, O–F 2.78 | 2.59 | 0.11 | yes |
| split | split | −505.7427 | −490.2590 | −0.182 | O–H 0.98 | H–Ge 1.52, O–Ge 1.90 | −0.23 | 2.09 | yes |
| whole | whole | −505.6906 | −490.2590 | −0.130 | O–H 0.96, O–H 0.96 | O–Ge 2.94, H–F 3.05 | 2.33 | 0.16 | yes |
| whole | whole | −505.6757 | −490.2590 | −0.115 | O–H 0.96, O–H 0.96 | H–Ge 2.78, O–Ge 3.27 | 2.32 | 0.07 | yes |
| split | split | −505.6029 | −490.2590 | −0.042 | O–H 0.96 | H–Ge 1.49, O–Ge 1.74 | 0.25 | 2.43 | yes |
| split | split | −505.5537 | −490.2590 | 0.007 | O–H 0.96 | H–Ge 1.49, O–Ge 1.73 | 0.24 | 0.51 | yes |
| split | whole | −505.3348 | −490.2590 | 0.226 | O–H 0.97, O–H 0.98 | H–F 1.67, O–F 2.56 | 1.19 | 0.57 | yes, though still falling |
| split | split | −505.0530 | −490.2590 | 0.508 | O–H 0.97 | H–Ge 1.51, O–Ge 1.78 | 0.22 | 0.45 | yes |
| split | split | −505.0434 | −490.2590 | 0.518 | O–H 0.97 | H–F 0.96, O–Ge 1.83 | −0.55 | 1.21 | yes |
| split | split | −505.0346 | −490.2590 | 0.526 | O–H 0.97 | H–Ge 1.50, O–Ge 1.76 | 0.49 | 0.76 | yes |
| split | split | −504.9007 | −490.2590 | 0.660 | O–H 0.97 | H–Ge 1.51, O–Ge 1.74 | −0.35 | 0.40 | yes |
| split | split | −504.6957 | −490.2590 | 0.865 | O–H 0.98 | H–Ge 1.59, O–Ge 1.71 | −1.03 | 1.70 | yes |

### CO₂

| Started | Ended | Energy (eV) | E_slab (eV) | Adsorption energy (eV) | Its bonds (Å) | Closest contacts (Å) | Height (Å) | Face's largest move (Å) | Counts |
| --- | --- | --- | --- | --- | --- | --- | --- | --- | --- |
| whole | whole | −515.4838 | −490.2590 | −0.468 | C–O 1.16, C–O 1.16 | C–F 2.66, O–F 2.90 | 1.61 | 0.08 | yes |
| whole | whole | −515.4792 | −490.2590 | −0.463 | C–O 1.16, C–O 1.16 | C–F 2.67, O–F 2.85 | 1.55 | 0.07 | yes, though still falling |
| whole | whole | −515.4139 | −490.2590 | −0.398 | C–O 1.16, C–O 1.16 | C–F 2.78, O–F 3.01 | 2.08 | 0.02 | yes |
| whole | whole | −515.3525 | −490.2590 | −0.336 | C–O 1.16, C–O 1.16 | O–F 2.95, C–F 3.50 | 2.60 | 0.12 | yes |
| whole | whole | −515.3470 | −490.2590 | −0.331 | C–O 1.16, C–O 1.16 | C–F 2.84, O–F 3.01 | 2.01 | 0.04 | yes |
| whole | whole | −515.3396 | −490.2590 | −0.324 | C–O 1.16, C–O 1.16 | C–F 2.98, O–F 3.00 | 1.67 | 0.07 | yes |
| whole | whole | −515.3288 | −490.2590 | −0.313 | C–O 1.16, C–O 1.16 | C–F 3.11, O–F 3.21 | 2.47 | 0.05 | yes |
| whole | whole | −515.3188 | −490.2590 | −0.303 | C–O 1.16, C–O 1.16 | C–F 2.80, O–F 2.95 | 2.73 | 0.02 | yes |
| whole | whole | −515.3135 | −490.2590 | −0.297 | C–O 1.16, C–O 1.16 | C–F 3.06, O–F 3.26 | 2.59 | 0.07 | yes |
| whole | whole | −515.2955 | −490.2590 | −0.280 | C–O 1.16, C–O 1.16 | C–F 3.14, O–F 3.23 | 2.78 | 0.10 | yes |
| whole | whole | −515.2788 | −490.2590 | −0.263 | C–O 1.16, C–O 1.16 | O–F 3.25, C–F 3.64 | 2.24 | 0.09 | yes |
| whole | whole | −515.2730 | −490.2590 | −0.257 | C–O 1.16, C–O 1.16 | C–F 3.09, O–F 3.15 | 2.97 | 0.14 | yes |
| whole | whole | −515.2435 | −490.2590 | −0.228 | C–O 1.16, C–O 1.16 | O–Ge 3.56, C–Ge 3.83 | 2.68 | 0.03 | yes |
| whole | whole | −515.2331 | −490.2590 | −0.217 | C–O 1.16, C–O 1.16 | O–Ge 3.58, C–Ge 3.65 | 2.75 | 0.07 | yes |

### CO

| Started | Ended | Energy (eV) | E_slab (eV) | Adsorption energy (eV) | Its bonds (Å) | Closest contacts (Å) | Height (Å) | Face's largest move (Å) | Counts |
| --- | --- | --- | --- | --- | --- | --- | --- | --- | --- |
| whole | whole | −506.4497 | −490.2590 | −0.151 | O–C 1.13 | O–F 3.16, C–Ge 3.43 | 2.05 | 0.04 | yes |
| whole | whole | −506.4487 | −490.2590 | −0.150 | O–C 1.12 | C–F 3.01, O–F 3.16 | 2.17 | 0.04 | yes |
| whole | whole | −506.4443 | −490.2590 | −0.146 | O–C 1.12 | C–F 3.09, O–F 3.10 | 2.23 | 0.06 | yes |
| whole | whole | −506.4325 | −490.2590 | −0.134 | O–C 1.12 | C–F 2.94, O–F 2.96 | 1.85 | 0.09 | yes |
| whole | whole | −506.4311 | −490.2590 | −0.133 | O–C 1.12 | O–F 3.00, C–Ge 3.53 | 1.72 | 0.04 | yes |
| whole | whole | −506.4148 | −490.2590 | −0.116 | O–C 1.13 | C–F 3.28, O–F 3.49 | 2.52 | 0.06 | yes |
| whole | whole | −506.4148 | −490.2590 | −0.116 | O–C 1.12 | C–F 3.04, O–F 3.08 | 1.79 | 0.02 | yes |
| whole | whole | −506.4073 | −490.2590 | −0.109 | O–C 1.12 | C–F 3.11, O–F 3.19 | 2.25 | 0.05 | yes |
| whole | whole | −506.4029 | −490.2590 | −0.104 | O–C 1.12 | C–F 3.16, O–F 3.37 | 2.64 | 0.05 | yes |
| whole | whole | −506.3930 | −490.2590 | −0.095 | O–C 1.13 | C–F 3.02, O–F 3.21 | 3.00 | 0.04 | yes |
| whole | whole | −506.3920 | −490.2590 | −0.094 | O–C 1.13 | O–F 3.44, C–Ge 3.46 | 2.77 | 0.04 | yes |
| whole | whole | −506.3857 | −490.2590 | −0.087 | O–C 1.13 | C–F 3.14, O–F 3.34 | 2.71 | 0.05 | yes |
| whole | whole | −506.3792 | −490.2590 | −0.081 | O–C 1.13 | O–F 3.28, C–Ge 3.77 | 2.35 | 0.08 | yes, though still falling |
| whole | whole | −506.3702 | −490.2590 | −0.072 | O–C 1.13 | C–Ge 3.64, O–Ge 3.92 | 2.90 | 0.05 | yes |

### NH₃

| Started | Ended | Energy (eV) | E_slab (eV) | Adsorption energy (eV) | Its bonds (Å) | Closest contacts (Å) | Height (Å) | Face's largest move (Å) | Counts |
| --- | --- | --- | --- | --- | --- | --- | --- | --- | --- |
| whole | whole | −511.7577 | −490.2590 | −0.722 | N–H 1.01, N–H 1.01, N–H 1.02 | H–F 2.14, N–Ge 2.19 | 0.23 | 1.61 | yes |
| whole | whole | −511.7023 | −490.2590 | −0.666 | N–H 1.01, N–H 1.01, N–H 1.02 | H–F 1.87, N–Ge 2.20 | 0.41 | 1.15 | yes |
| whole | whole | −511.6091 | −490.2590 | −0.573 | N–H 1.01, N–H 1.01, N–H 1.02 | H–F 1.96, N–Ge 2.46 | 1.28 | 0.19 | yes |
| whole | whole | −511.5775 | −490.2590 | −0.542 | N–H 1.01, N–H 1.01, N–H 1.02 | H–F 2.13, N–Ge 2.49 | 1.39 | 0.17 | yes |
| whole | whole | −511.5055 | −490.2590 | −0.470 | N–H 1.01, N–H 1.02, N–H 1.02 | H–F 1.95, N–Ge 2.43 | 0.46 | 0.37 | yes |
| whole | whole | −511.4509 | −490.2590 | −0.415 | N–H 1.01, N–H 1.01, N–H 1.02 | H–F 1.99, N–Ge 2.75 | 1.54 | 0.13 | yes |
| whole | whole | −511.4339 | −490.2590 | −0.398 | N–H 1.01, N–H 1.01, N–H 1.01 | H–F 2.04, N–Ge 2.47 | 0.77 | 0.23 | yes |
| whole | whole | −511.3703 | −490.2590 | −0.334 | N–H 1.01, N–H 1.01, N–H 1.02 | H–F 2.03, N–Ge 2.94 | 1.15 | 0.06 | yes |
| whole | whole | −511.2910 | −490.2590 | −0.255 | N–H 1.01, N–H 1.01, N–H 1.01 | H–F 2.23, N–F 2.82 | 2.25 | 0.27 | yes |
| whole | whole | −511.2437 | −490.2590 | −0.208 | N–H 1.01, N–H 1.01, N–H 1.01 | N–Ge 3.07, H–Ge 3.24 | 2.26 | 0.10 | yes |
| whole | whole | −511.2351 | −490.2590 | −0.199 | N–H 1.01, N–H 1.01, N–H 1.01 | H–F 2.72, N–Ge 2.82 | 2.28 | 0.17 | yes |
| whole | whole | −511.1791 | −490.2590 | −0.143 | N–H 1.01, N–H 1.01, N–H 1.01 | H–Ge 3.07, N–Ge 3.15 | 2.52 | 0.08 | yes |
| whole | whole | −511.1290 | −490.2590 | −0.093 | N–H 1.01, N–H 1.01, N–H 1.01 | H–F 2.97, N–F 3.46 | 2.61 | 0.03 | yes |
| whole | whole | −511.1098 | −490.2590 | −0.074 | N–H 1.01, N–H 1.01, N–H 1.01 | H–F 2.57, N–F 3.06 | 2.84 | 0.12 | yes |

For the most strongly bound try, NH₃, E = −511.7577 − (−490.2590) − (−20.7768) = −0.722 eV. The whole search took 9 minutes on a machine with 60 CPU cores.

## Result

| Molecule | PET-MAD (eV) | Closest contacts (Å) |
| --- | --- | --- |
| NH₃ | −0.72 | H–F 2.14, N–Ge 2.19 |
| H₂O | −0.58 | H–F 1.66, O–Ge 2.14 |
| CO₂ | −0.47 | C–F 2.66, O–F 2.90 |
| H₂O, split | −0.22 | H–Ge 1.49, O–Ge 1.73 |
| CO | −0.15 | O–F 3.16, C–Ge 3.43 |

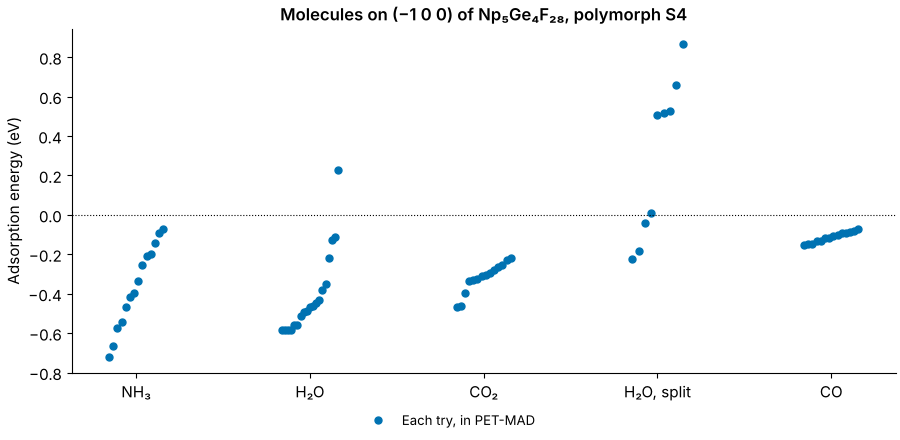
The adsorption energy at the end of each try that counts. Below zero the molecule is bound.

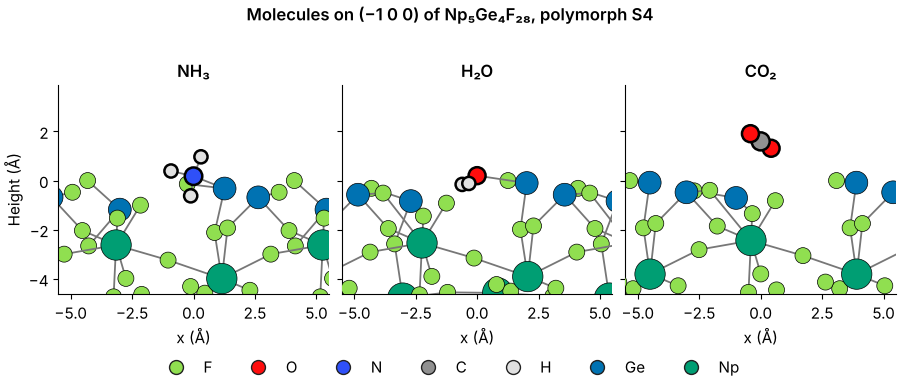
The geometries of the most strongly bound molecules in PET-MAD, seen along y, with a slice of the slab 7.2 Å deep. The molecule's atoms have heavy outlines and are drawn in front, and heights are from the face's outermost atom, which can lie outside the slice.

## Limits

These are static energies at 0 K for one molecule in each cell, with no zero-point energy or entropy. No barrier to splitting was calculated, and a search from random starts can miss the lowest site. Molecules with a spin, such as O₂, were left out, as PET-MAD has none. CO₂ was only started straight, and its lowest try stayed nearly so. Bent and bonded to the face, it might bind far more strongly. Under NH₃ an atom of the face moves 1.6 Å. Under H₂O, split, an atom of the face moves 1.1 Å. Spin–orbit coupling is left out, though it is strong in Np. No try has a value in DFT, so these have no error bar.

## Warnings and later runs

These are from the report's output for this calculation, and apply here too.

PET-MAD usually overbinds CO₂. On other faces, DFT bound it more weakly in 95% of 257 checks, by a median of 0.15 eV, or 28%.
